# Powder patterns and thermal motion: TaVAu2O6, polymorph F2

DFT here is VASP in r²SCAN+rVV10.

The nominal charges in TaVAu2O6 are Ta +5, V +5, Au +1 and O -2.

The phonons here are calculated in the learned interatomic potential that was used for the structure search.

A powder pattern is how a laboratory would recognise the phase. The lines' places follow from the cell by Bragg's law, λ = 2d sin θ, and their strengths from the structure factor F = Σ f·exp(−2π² g·U·g)·exp(2πi g·r), summed over the atoms. Here g is the reciprocal vector of length 1/d, r an atom's place, U its tensor of mean square displacements, and f its scattering strength. For X-rays f starts at the atomic number and falls with sin θ/λ, and for neutrons it's a fixed length, which doesn't grow with the atomic number. Both come from standard tables for neutral, natural atoms. The wavelength is set to λ = 1.5406 Å (copper Kα₁) throughout.

Polymorph F2's values are those of ordering F2-1 (C2/m, 20 atoms) alone. It stands for 100% of the weight at 300 K, which is its own and that of any other orderings that weren't calculated and are assigned to it. It is periodic, so disorder among the sites isn't included.

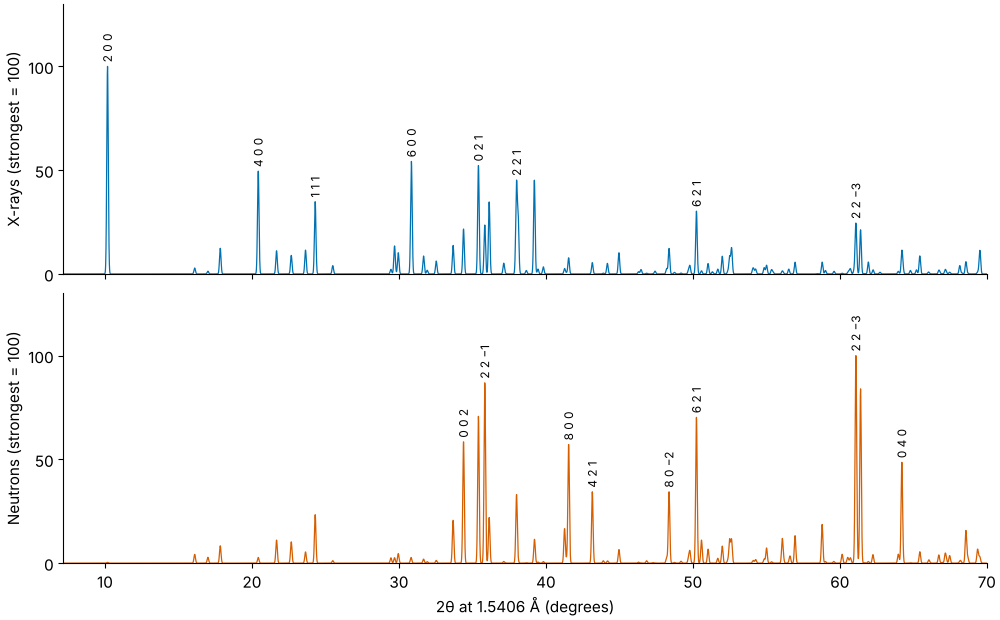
The calculated powder pattern of F2, for X-rays (top) and neutrons (bottom). Lines are given a full width of 0.12°, and some strong peaks are labelled, in the conventional cell of F2, by the reflection that adds the most at their top.

## Polymorph F2

DFT's static cell, in C2/m, has a = 17.772, b = 5.788 and c = 5.305 Å, with α = 90.0°, β = 102.5° and γ = 90.0°. The thermal strain comes from the learned potential's phonons in twelve strained cells. To first order it is the elastic compliance times Σ E·γ/V, where E is a mode's energy with its zero-point part, γ its Grüneisen tensor and V the volume. At 300 K that gives 0.13%, 0.14% and 0.59% along a, b and c. The cell then has a = 17.795, b = 5.797 and c = 5.336 Å, with α = 90.0°, β = 102.5° and γ = 90.0°, which is 0.9% larger in volume. The fractional coordinates are left as DFT's.

### Thermal motion

An atom of mass m has U = Σ E·e·e*/(m·ω²), averaged over the mesh's wave vectors and summed over the branches, where E is a mode's energy with its zero-point part and e the atom's part of its eigenvector. These come from the learned potential's harmonic phonons, on a mesh of 12×10×6. A finite mesh misses a little of the longest waves' motion. At 300 K the distinct sites have the following, in Å², with B = 8π²U for the mean.

| Element and Wyckoff letter | x | y | z | Least U | Middle | Greatest | Mean U | B |
| --- | --- | --- | --- | --- | --- | --- | --- | --- |
| O j | 0.6227 | 0.7526 | 0.5784 | 0.0054 | 0.0062 | 0.0122 | 0.0079 | 0.63 |
| O i | 0.6123 | 0.0000 | 0.0162 | 0.0047 | 0.0108 | 0.0128 | 0.0095 | 0.75 |
| O e | 0.7500 | 0.7500 | 0.0000 | 0.0042 | 0.0092 | 0.0123 | 0.0086 | 0.68 |
| O i | 0.7510 | 0.0000 | 0.5381 | 0.0053 | 0.0089 | 0.0103 | 0.0082 | 0.65 |
| O i | 0.6153 | 0.5000 | 0.1191 | 0.0073 | 0.0102 | 0.0135 | 0.0103 | 0.82 |
| V i | 0.8465 | 0.0000 | 0.5643 | 0.0043 | 0.0047 | 0.0065 | 0.0052 | 0.41 |
| Ta i | 0.8120 | 0.5000 | 0.1647 | 0.0038 | 0.0042 | 0.0057 | 0.0045 | 0.36 |
| Au b | 0.0000 | 0.5000 | 0.0000 | 0.0042 | 0.0061 | 0.0089 | 0.0064 | 0.51 |
| Au a | 0.0000 | 0.0000 | 0.0000 | 0.0067 | 0.0069 | 0.0094 | 0.0077 | 0.61 |
| Au h | 0.0000 | 0.2526 | 0.5000 | 0.0048 | 0.0061 | 0.0087 | 0.0065 | 0.52 |

| T (K) | Mean U of O | Mean U of V | Mean U of Ta | Mean U of Au |
| --- | --- | --- | --- | --- |
| 0 | 0.0034 | 0.0014 | 0.0008 | 0.0011 |
| 100 | 0.0044 | 0.0022 | 0.0017 | 0.0024 |
| 200 | 0.0064 | 0.0036 | 0.0031 | 0.0046 |
| 300 | 0.0087 | 0.0052 | 0.0045 | 0.0068 |
| 400 | 0.0112 | 0.0068 | 0.0060 | 0.0090 |
| 600 | 0.0164 | 0.0100 | 0.0090 | 0.0135 |
| 900 | 0.0242 | 0.0149 | 0.0134 | 0.0202 |

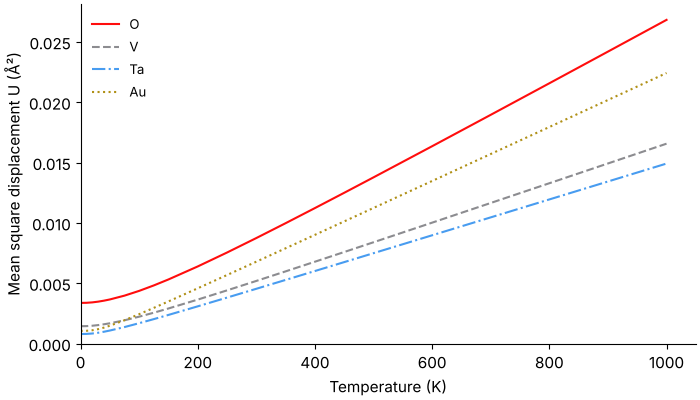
The harmonic mean square displacement along one direction in F2, averaged over directions and over each element's atoms. What remains at 0 K is zero-point motion.

### The strongest X-ray line, worked through

For 2 0 0, d = 8.6872 Å, so 2θ = 10.17° and sin θ/λ = 0.0576 per Å. Each element's sum is over its atoms in the calculated cell of 20, and holds their phases and thermal factors.

| Element | f (electrons) | Sum, real part | Imaginary part |
| --- | --- | --- | --- |
| O | 7.73 | −3.316 | 0.000 |
| V | 21.98 | −0.700 | 0.000 |
| Ta | 71.40 | −1.422 | 0.000 |
| Au | 77.62 | 3.994 | 0.000 |

Adding f times each sum gives |F| = 167.4 electrons. The line's strength is |F|² times the number of equivalent reflections, 2, times the Lorentz and polarisation factor (1 + cos²2θ)/(sin²θ·cos θ) = 251.4. Neutrons have the same form without the factor 1 + cos²2θ.

### Lines

From 2θ = 3.1° to 70°, 106 distinct reflections reach 1% of the strongest for X-rays or for neutrons. Reflections that overlap are listed apart.

| h k l | d (Å) | 2θ (°) | Equivalents | X-ray F (electrons) | X-ray strength (strongest = 100) | Neutron F (fm) | Neutron strength (strongest = 100) |
| --- | --- | --- | --- | --- | --- | --- | --- |
| 2 0 0 | 8.6872 | 10.17 | 2 | 167.4 | 100.0 | 1.7 | 0.4 |
| 1 1 0 | 5.4988 | 16.11 | 4 | 31.9 | 2.9 | 6.3 | 4.9 |
| 0 0 1 | 5.2104 | 17.00 | 2 | 32.4 | 1.3 | 7.6 | 3.2 |
| 2 0 −1 | 4.9667 | 17.84 | 2 | 104.2 | 12.4 | 13.8 | 9.6 |
| 4 0 0 | 4.3436 | 20.43 | 2 | 239.8 | 49.5 | 9.0 | 3.2 |
| 3 1 0 | 4.0971 | 21.67 | 4 | 82.1 | 10.3 | 12.6 | 11.0 |
| 2 0 1 | 4.0951 | 21.68 | 2 | 34.8 | 0.9 | 7.2 | 1.8 |
| 1 1 −1 | 3.9183 | 22.68 | 4 | 80.3 | 8.9 | 13.6 | 11.8 |
| 4 0 −1 | 3.7597 | 23.65 | 2 | 134.5 | 11.5 | 14.6 | 6.2 |
| 1 1 1 | 3.6593 | 24.30 | 4 | 170.4 | 34.8 | 22.0 | 26.8 |
| 3 1 −1 | 3.4903 | 25.50 | 4 | 60.8 | 4.0 | 5.2 | 1.4 |
| 4 0 1 | 3.0299 | 29.46 | 2 | 74.6 | 2.2 | 12.4 | 3.0 |
| 3 1 1 | 3.0052 | 29.70 | 4 | 131.2 | 13.5 | 8.9 | 3.0 |
| 5 1 0 | 2.9804 | 29.96 | 4 | 115.3 | 10.2 | 11.9 | 5.3 |
| 0 2 0 | 2.8984 | 30.83 | 2 | 160.9 | 9.4 | 12.6 | 2.8 |
| 6 0 0 | 2.8957 | 30.85 | 2 | 357.0 | 46.1 | 4.8 | 0.4 |
| 5 1 −1 | 2.8223 | 31.68 | 4 | 112.4 | 8.6 | 8.1 | 2.2 |
| 6 0 −1 | 2.8011 | 31.92 | 2 | 72.7 | 1.8 | 7.0 | 0.8 |
| 2 2 0 | 2.7494 | 32.54 | 4 | 98.2 | 6.2 | 6.9 | 1.5 |
| 2 0 −2 | 2.6585 | 33.69 | 2 | 214.4 | 13.7 | 39.8 | 23.7 |
| 0 0 2 | 2.6052 | 34.40 | 2 | 275.2 | 21.6 | 68.3 | 67.2 |
| 0 2 1 | 2.5329 | 35.41 | 4 | 312.2 | 52.2 | 54.6 | 81.3 |
| 2 2 −1 | 2.5033 | 35.84 | 4 | 212.6 | 23.6 | 61.2 | 100.0 |
| 4 0 −2 | 2.4833 | 36.14 | 2 | 367.9 | 34.7 | 43.8 | 25.3 |
| 1 1 −2 | 2.4192 | 37.13 | 4 | 103.6 | 5.2 | 6.1 | 0.9 |
| 3 1 −2 | 2.3684 | 37.96 | 4 | 107.5 | 5.3 | 7.3 | 1.3 |
| 2 2 1 | 2.3658 | 38.00 | 4 | 292.1 | 39.2 | 39.3 | 37.0 |
| 2 0 2 | 2.3591 | 38.12 | 2 | 338.5 | 26.1 | 8.7 | 0.9 |
| 6 0 1 | 2.3266 | 38.67 | 2 | 86.8 | 1.7 | 4.4 | 0.2 |
| 4 2 −1 | 2.2955 | 39.21 | 4 | 320.9 | 44.1 | 16.5 | 6.2 |
| 1 1 2 | 2.2944 | 39.23 | 4 | 52.5 | 1.2 | 17.9 | 7.3 |
| 7 1 0 | 2.2817 | 39.46 | 4 | 74.7 | 2.4 | 5.1 | 0.6 |
| 7 1 −1 | 2.2616 | 39.83 | 4 | 91.0 | 3.4 | 6.3 | 0.9 |
| 6 0 −2 | 2.1857 | 41.27 | 2 | 117.1 | 2.6 | 42.9 | 19.1 |
| 8 0 −1 | 2.1788 | 41.41 | 2 | 55.2 | 0.6 | 13.3 | 1.8 |
| 8 0 0 | 2.1718 | 41.55 | 2 | 196.8 | 7.3 | 80.1 | 65.7 |
| 4 2 1 | 2.0944 | 43.16 | 4 | 125.7 | 5.5 | 45.4 | 39.5 |
| 3 1 2 | 2.0604 | 43.91 | 4 | 33.8 | 0.4 | 8.3 | 1.3 |
| 6 2 0 | 2.0485 | 44.18 | 4 | 100.1 | 3.3 | 1.6 | 0.0 |
| 4 0 2 | 2.0475 | 44.20 | 2 | 108.6 | 1.9 | 11.4 | 1.2 |
| 6 2 −1 | 2.0142 | 44.97 | 4 | 180.0 | 10.2 | 20.6 | 7.6 |
| 2 2 −2 | 1.9592 | 46.31 | 4 | 60.6 | 1.1 | 5.8 | 0.6 |
| 7 1 1 | 1.9524 | 46.47 | 4 | 85.4 | 2.1 | 2.8 | 0.1 |
| 0 2 2 | 1.9376 | 46.85 | 4 | 34.9 | 0.3 | 8.9 | 1.3 |
| 7 1 −2 | 1.9153 | 47.43 | 4 | 69.1 | 1.3 | 2.1 | 0.1 |
| 4 2 −2 | 1.8858 | 48.22 | 4 | 97.6 | 2.6 | 14.1 | 3.2 |
| 8 0 −2 | 1.8799 | 48.38 | 2 | 303.3 | 12.3 | 70.9 | 39.5 |
| 9 1 −1 | 1.8507 | 49.19 | 4 | 40.6 | 0.4 | 8.3 | 1.0 |
| 3 3 0 | 1.8329 | 49.70 | 4 | 78.5 | 1.5 | 12.6 | 2.4 |
| 2 2 2 | 1.8297 | 49.80 | 4 | 124.0 | 3.8 | 20.7 | 6.4 |
| 1 3 −1 | 1.8161 | 50.20 | 4 | 56.9 | 0.8 | 10.9 | 1.8 |
| 6 2 1 | 1.8144 | 50.24 | 4 | 348.6 | 29.8 | 73.5 | 79.7 |
| 5 1 2 | 1.8029 | 50.59 | 4 | 78.9 | 1.5 | 29.6 | 12.8 |
| 1 3 1 | 1.7881 | 51.04 | 4 | 145.6 | 5.0 | 23.2 | 7.8 |
| 2 0 −3 | 1.7786 | 51.33 | 2 | 94.0 | 1.0 | 3.1 | 0.1 |
| 10 0 −1 | 1.7667 | 51.70 | 2 | 131.5 | 2.0 | 18.5 | 2.4 |
| 6 0 2 | 1.7572 | 52.00 | 2 | 274.3 | 8.5 | 36.8 | 9.4 |
| 6 2 −2 | 1.7451 | 52.39 | 4 | 75.6 | 1.3 | 10.7 | 1.6 |
| 8 2 −1 | 1.7416 | 52.50 | 4 | 192.3 | 8.2 | 30.6 | 12.8 |
| 8 2 0 | 1.7380 | 52.62 | 4 | 108.2 | 2.6 | 17.4 | 4.1 |
| 10 0 0 | 1.7374 | 52.64 | 2 | 281.2 | 8.7 | 35.3 | 8.5 |
| 0 0 3 | 1.7368 | 52.66 | 2 | 113.7 | 1.4 | 9.1 | 0.6 |
| 3 1 −3 | 1.6949 | 54.06 | 4 | 77.6 | 1.2 | 6.2 | 0.5 |
| 3 3 1 | 1.6932 | 54.12 | 4 | 102.3 | 2.2 | 9.5 | 1.2 |
| 5 3 0 | 1.6887 | 54.28 | 4 | 91.5 | 1.7 | 12.0 | 1.9 |
| 4 2 2 | 1.6723 | 54.85 | 4 | 122.8 | 3.0 | 13.4 | 2.3 |
| 9 1 −2 | 1.6678 | 55.01 | 4 | 145.1 | 4.2 | 25.7 | 8.4 |
| 5 3 −1 | 1.6583 | 55.36 | 4 | 101.3 | 2.0 | 7.6 | 0.7 |
| 5 1 −3 | 1.6385 | 56.09 | 4 | 84.5 | 1.4 | 32.4 | 13.0 |
| 2 0 3 | 1.6365 | 56.16 | 2 | 62.7 | 0.4 | 18.3 | 2.1 |
| 9 1 1 | 1.6268 | 56.53 | 4 | 111.5 | 2.3 | 5.7 | 0.4 |
| 1 1 3 | 1.6246 | 56.61 | 4 | 3.3 | 0.0 | 17.9 | 3.9 |
| 10 0 −2 | 1.6155 | 56.95 | 2 | 248.2 | 5.7 | 50.2 | 15.2 |
| 8 2 1 | 1.5693 | 58.79 | 4 | 164.7 | 4.7 | 41.0 | 19.3 |
| 7 1 2 | 1.5689 | 58.81 | 4 | 79.9 | 1.1 | 14.0 | 2.2 |
| 1 3 −2 | 1.5638 | 59.02 | 4 | 98.9 | 1.7 | 8.7 | 0.9 |
| 3 3 −2 | 1.5498 | 59.61 | 4 | 86.8 | 1.3 | 7.1 | 0.6 |
| 7 1 −3 | 1.5369 | 60.16 | 4 | 45.1 | 0.3 | 21.1 | 4.9 |
| 1 3 2 | 1.5285 | 60.52 | 4 | 38.9 | 0.2 | 16.2 | 2.9 |
| 8 0 −3 | 1.5268 | 60.60 | 2 | 123.6 | 1.2 | 11.7 | 0.8 |
| 11 1 0 | 1.5239 | 60.72 | 4 | 107.7 | 1.8 | 15.2 | 2.5 |
| 2 2 −3 | 1.5159 | 61.08 | 4 | 342.0 | 18.4 | 89.1 | 86.0 |
| 8 0 2 | 1.5149 | 61.12 | 2 | 314.7 | 7.8 | 83.9 | 38.1 |
| 10 2 −1 | 1.5086 | 61.41 | 4 | 369.7 | 21.3 | 94.8 | 96.5 |
| 4 2 −3 | 1.4969 | 61.94 | 4 | 193.9 | 5.7 | 9.2 | 0.9 |
| 10 2 0 | 1.4902 | 62.25 | 4 | 55.1 | 0.5 | 21.0 | 4.7 |
| 0 2 3 | 1.4898 | 62.27 | 4 | 94.8 | 1.4 | 2.1 | 0.0 |
| 11 1 −2 | 1.4541 | 63.97 | 4 | 93.0 | 1.2 | 21.3 | 4.6 |
| 0 4 0 | 1.4492 | 64.22 | 2 | 374.8 | 9.9 | 105.0 | 55.5 |
| 12 0 0 | 1.4479 | 64.28 | 2 | 214.0 | 3.2 | 14.0 | 1.0 |
| 6 2 −3 | 1.4376 | 64.80 | 4 | 110.2 | 1.7 | 4.4 | 0.2 |
| 2 4 0 | 1.4294 | 65.21 | 4 | 120.4 | 2.0 | 1.7 | 0.0 |
| 2 2 3 | 1.4250 | 65.44 | 4 | 253.4 | 8.7 | 25.4 | 6.3 |
| 9 1 −3 | 1.4132 | 66.06 | 4 | 21.7 | 0.1 | 13.8 | 1.8 |
| 12 0 −2 | 1.4005 | 66.73 | 2 | 156.0 | 1.6 | 30.7 | 4.5 |
| 5 1 3 | 1.3925 | 67.17 | 4 | 121.1 | 1.9 | 22.7 | 4.9 |
| 2 4 −1 | 1.3912 | 67.24 | 4 | 78.6 | 0.8 | 14.1 | 1.9 |
| 10 0 −3 | 1.3873 | 67.46 | 2 | 71.1 | 0.3 | 19.7 | 1.8 |
| 11 1 1 | 1.3868 | 67.48 | 4 | 65.1 | 0.5 | 16.4 | 2.5 |
| 4 4 0 | 1.3747 | 68.16 | 4 | 177.7 | 3.9 | 9.3 | 0.8 |
| 9 3 −1 | 1.3736 | 68.22 | 4 | 45.3 | 0.3 | 10.8 | 1.1 |
| 10 2 1 | 1.3673 | 68.58 | 4 | 218.6 | 5.9 | 44.0 | 17.8 |
| 6 0 3 | 1.3650 | 68.71 | 2 | 70.0 | 0.3 | 24.1 | 2.7 |
| 5 3 2 | 1.3537 | 69.37 | 4 | 73.8 | 0.7 | 28.3 | 7.2 |
| 4 4 −1 | 1.3522 | 69.45 | 4 | 95.3 | 1.1 | 14.8 | 2.0 |
| 8 2 −3 | 1.3509 | 69.53 | 4 | 304.6 | 11.1 | 18.1 | 3.0 |

## Limits

Texture, absorption, anomalous scattering and diffuse scattering are left out. Each ordering is periodic, so lines that come only from its order would be weaker, broader or absent in a disordered sample. No separate long-range electric term is added to the phonons, so the splitting of longitudinal from transverse optical modes is missing at Γ and rough near it.
